# Inelastic neutron scattering: Pd2SCl6, polymorph S2

The nominal charges in Pd2SCl6 are Pd +4, S -2 and Cl -1.

The phonons here are calculated in the learned interatomic potential that was used for the structure search.

A neutron that creates a phonon loses that phonon's energy, so the scattering at each momentum transfer Q maps the spectrum. For one mode of angular frequency ω and eigenvector e, the strength is |Σ b·exp(−Q·U·Q/2)·(Q·e)/√m|²·(n + 1)·ħ/(2ω). Σ runs over the primitive cell's N atoms, b is the natural element's coherent scattering length in pymatgen's table, U the atom's mean square displacement, m its mass and n the mode's occupation. The dynamical matrix is taken at Q with the atoms' positions in its phases, so e already holds the phase factor through which the atoms interfere. S(Q, E) is the sum of the strengths in an energy bin, averaged over the directions of Q, and divided by N and by the bin's width. Modes under 0.1 THz are left out.

## Polymorph S2

The phonons are the learned potential's, from a supercell of 1674 atoms. In each of 40 shells of Q, 0.25 1/Å thick, 100 vectors were drawn at random. The table gives S(Q, E) in thousandths of fm² per meV and atom, averaged over ranges of Q in 1/Å. Empty rows are skipped. Below the optical modes the scattering comes from few of the vectors, and is the least sure. Warming fills the low modes, but its thermal factor also weakens every one-phonon line, so the warm spectrum can lie under the cold one at high energies.

| Energy (meV) | 20 K, Q 0 to 2 | 20 K, Q 2 to 4 | 20 K, Q 4 to 6 | 20 K, Q 6 to 8 | 20 K, Q 8 to 10 | 300 K, Q 2 to 10 |
| --- | --- | --- | --- | --- | --- | --- |
| 0.0 to 1.7 | 18.7 | 73.0 | 226.1 | 353.6 | 763.3 | 934.5 |
| 1.7 to 3.4 | 29.9 | 365.4 | 725.8 | 1228.2 | 1743.5 | 1514.8 |
| 3.4 to 5.1 | 36.9 | 329.0 | 766.9 | 1332.2 | 1678.9 | 1140.6 |
| 5.1 to 6.8 | 17.5 | 159.5 | 405.2 | 652.8 | 950.7 | 575.6 |
| 6.8 to 8.4 | 9.2 | 92.7 | 218.6 | 369.7 | 540.0 | 267.5 |
| 8.4 to 10.1 | 7.8 | 67.4 | 146.1 | 280.8 | 388.8 | 150.7 |
| 10.1 to 11.8 | 11.1 | 77.6 | 195.4 | 340.8 | 462.1 | 168.2 |
| 11.8 to 13.5 | 12.8 | 92.3 | 208.9 | 391.5 | 552.0 | 186.0 |
| 13.5 to 15.2 | 6.9 | 56.4 | 134.3 | 220.0 | 320.9 | 104.8 |
| 15.2 to 16.9 | 7.9 | 52.6 | 131.3 | 234.5 | 330.3 | 96.3 |
| 16.9 to 18.6 | 12.5 | 77.4 | 192.5 | 305.1 | 437.4 | 118.5 |
| 18.6 to 20.3 | 5.2 | 35.0 | 85.0 | 133.2 | 197.0 | 52.5 |
| 20.3 to 22.0 | 11.0 | 74.8 | 179.3 | 295.1 | 408.8 | 100.3 |
| 22.0 to 23.6 | 3.8 | 26.0 | 60.7 | 114.2 | 165.4 | 44.8 |
| 23.6 to 25.3 | 0.0 | 0.0 | 0.1 | 0.0 | 0.0 | 0.0 |
| 27.0 to 28.7 | 1.0 | 5.6 | 10.6 | 20.5 | 23.9 | 3.7 |
| 28.7 to 30.4 | 3.4 | 22.0 | 51.8 | 89.1 | 109.1 | 16.3 |
| 30.4 to 32.1 | 1.2 | 10.1 | 25.5 | 40.5 | 65.7 | 16.1 |
| 32.1 to 33.8 | 0.7 | 6.0 | 15.1 | 28.8 | 43.3 | 10.0 |
| 33.8 to 35.5 | 4.4 | 29.7 | 69.1 | 126.2 | 163.3 | 42.6 |
| 35.5 to 37.2 | 3.2 | 18.3 | 44.3 | 85.0 | 127.0 | 28.2 |
| 37.2 to 38.8 | 3.1 | 23.7 | 59.5 | 103.5 | 139.2 | 35.4 |
| 38.8 to 40.5 | 3.8 | 24.1 | 61.4 | 104.3 | 142.4 | 35.2 |
| 40.5 to 42.2 | 4.4 | 19.0 | 59.4 | 97.8 | 140.5 | 32.3 |
| 42.2 to 43.9 | 3.9 | 17.6 | 53.5 | 98.0 | 130.4 | 30.8 |
| 45.6 to 47.3 | 2.3 | 9.4 | 30.6 | 53.1 | 67.5 | 14.4 |
| 60.8 to 62.5 | 0.6 | 2.7 | 7.9 | 11.9 | 20.4 | 2.2 |
| 62.5 to 64.2 | 2.0 | 9.7 | 28.8 | 39.4 | 59.9 | 7.2 |
| 64.2 to 65.9 | 0.5 | 2.5 | 6.5 | 10.3 | 13.2 | 1.6 |

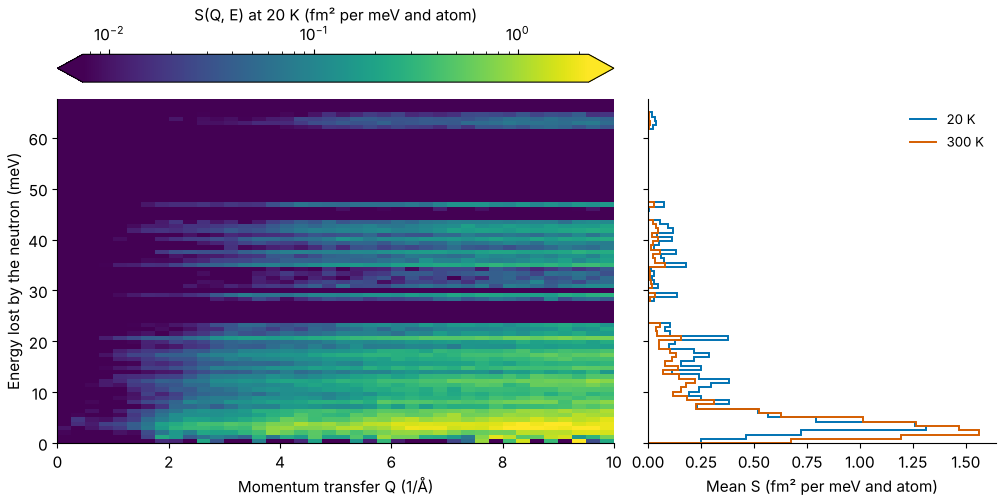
The coherent one-phonon scattering by a powder of S2 at 20 K (left, on a logarithmic scale), and its mean over Q from 2 to 10 1/Å at two temperatures (right). The speckle comes from sampling 100 vectors in each shell of Q.

These are the peaks of the mean spectrum at 20 K. A peak is a bin, 0.84 meV wide, that stands over three combined standard errors above the dip between it and any higher one. The search starts after the first bin that lies wholly above 0.1 THz, and at most the ten highest are listed.

| Energy (meV) | THz | S (fm² per meV and atom) | Standard error of S over ten batches of directions |
| --- | --- | --- | --- |
| 3.0 | 0.71 | 1.3115 | ±0.0237 |
| 8.0 | 1.94 | 0.3806 | ±0.0144 |
| 12.2 | 2.96 | 0.3815 | ±0.0100 |
| 14.8 | 3.57 | 0.2515 | ±0.0056 |
| 17.3 | 4.19 | 0.2874 | ±0.0067 |
| 20.7 | 5.00 | 0.3758 | ±0.0042 |
| 29.1 | 7.04 | 0.1359 | ±0.0026 |
| 35.0 | 8.47 | 0.1795 | ±0.0053 |
| 37.6 | 9.09 | 0.1329 | ±0.0035 |
| 41.8 | 10.11 | 0.1157 | ±0.0027 |

## Limits

As a test, six supercells were drawn from the harmonic phonons' own distribution of displacements, with zero-point motion. This is the rms force that the harmonic constants miss in them, as a share of the whole, at the first of 100, 300 and 600 K where it passes 40%. The test's supercell is smaller than the phonons', and has harmonic constants of its own. A large share need not shift an element's mean frequency much.

| T (K) | All atoms of S2 | S | Cl | Pd |
| --- | --- | --- | --- | --- |
| 300 | 40% | 46% | 46% | 21% |

The bars cover the sampling alone. Incoherent scattering, absorption, scattering by several phonons and the modes' widths are left out, as is which Q and E an instrument can reach. In S2 40% of the rms force at 300 K isn't harmonic, so its values at that temperature and above are rough. No separate long-range electric term is added to the phonons, so the splitting of longitudinal from transverse optical modes is missing at Γ and rough near it.
